# The orderings of Na8Li7Ga7Cu8Br30 on framework F1

The nominal charges in Na8Li7Ga7Cu8Br30 are Na +1, Li +1, Ga +1, Cu +1 and Br -1. This lists ways in which its elements can be arranged on one framework, each relaxed, atoms and cell together. These energies come from a learned interatomic potential, not from DFT, and are for static structures at zero pressure.

Framework F1 was taken from state S5. In its cell of 60 atoms, Li, Na, Cu and Ga share sites, which gives 6423296287122000 arrangements. With the shared sites taken as alike it has space group P1, and 1 symmetry operations map the cell on itself. 4887 distinct ones were relaxed. A lattice cluster expansion proposed most of them, by importance sampling, but every energy is the potential's own. In 4269 the atoms left the framework as they relaxed. Most random orderings don't keep this framework.

The mean cell, in Å and degrees: a 10.779, b 12.746, c 13.394, α 113.1, β 96.5, γ 112.1
Its other atoms, in fractional coordinates:
Br 0.077 0.280 0.291
Br 0.831 0.940 0.232
Br 0.612 0.532 0.213
Br 0.147 0.601 0.576
Br 0.945 0.251 0.545
Br 0.704 0.866 0.463
Br 0.329 0.827 0.904
Br 0.070 0.495 0.875
Br 0.821 0.148 0.806
Br 0.372 0.167 0.169
Br 0.153 0.812 0.119
Br 0.949 0.458 0.131
Br 0.508 0.462 0.478
Br 0.257 0.132 0.439
Br 0.021 0.777 0.391
Br 0.550 0.780 0.697
Br 0.409 0.509 0.781
Br 0.171 0.175 0.720
Br 0.685 0.099 0.082
Br 0.427 0.695 0.108
Br 0.213 0.330 0.029
Br 0.797 0.401 0.356
Br 0.573 0.073 0.333
Br 0.301 0.629 0.344
Br 0.926 0.804 0.658
Br 0.604 0.326 0.688
Br 0.351 0.962 0.634
Br 0.940 0.958 0.974
Br 0.743 0.603 0.983
Br 0.519 0.240 0.936
The shared sites:
1 0.705 0.860 0.009
2 0.456 0.452 0.975
3 0.205 0.074 0.871
4 0.812 0.168 0.298
5 0.646 0.755 0.251
6 0.356 0.410 0.259
7 0.891 0.499 0.604
8 0.658 0.082 0.562
9 0.500 0.746 0.509
10 0.070 0.708 0.903
11 0.784 0.376 0.904
12 0.546 0.010 0.836
13 0.103 0.037 0.200
14 0.844 0.556 0.273
15 0.606 0.291 0.143
16 0.243 0.393 0.537
17 0.991 0.014 0.481
18 0.679 0.656 0.653
19 0.460 0.717 0.936
20 0.988 0.253 0.728
21 0.895 0.705 0.780
22 0.414 0.965 0.127
23 0.180 0.534 0.080
24 0.946 0.209 0.045
25 0.482 0.236 0.382
26 0.299 0.874 0.376
27 0.060 0.489 0.353
28 0.666 0.566 0.783
29 0.359 0.156 0.631
30 0.111 0.778 0.572

Each line gives the elements on the shared sites in that order, the space group before relaxing if it isn't P1, the number of arrangements that symmetry makes the same as this one, the relaxed volume in Å³/atom, and the energy in meV per atom above the lowest state of Na8Li7Ga7Cu8Br30 that the search found. These are the 100 lowest of the 4887, in no order.

Ga Na Ga Li Li Na Ga Ga Cu Ga Li Na Na Cu Li Ga Na Cu Cu Cu Cu Na Li Li Na Na Li Ga Cu Cu, ×1, 24.82, +1.6
Ga Na Ga Na Li Na Ga Ga Cu Ga Li Li Na Cu Li Na Na Cu Cu Cu Cu Na Li Na Li Ga Li Ga Cu Cu, ×1, 24.92, +2.3
Ga Na Ga Na Li Na Ga Ga Cu Ga Na Na Na Cu Li Na Na Cu Cu Cu Cu Li Li Li Li Ga Li Ga Cu Cu, ×1, 24.92, +0.7
Ga Na Ga Li Li Na Ga Ga Cu Ga Na Li Na Cu Li Na Na Cu Cu Cu Cu Na Li Na Li Ga Li Ga Cu Cu, ×1, 24.87, +1.2
Ga Na Ga Li Li Na Ga Ga Cu Ga Na Na Na Cu Li Na Na Cu Cu Cu Cu Na Cu Li Li Ga Li Ga Li Cu, ×1, 24.91, +2.0
Ga Na Ga Li Li Li Ga Ga Cu Ga Na Na Na Cu Li Na Na Cu Cu Cu Cu Na Li Li Na Ga Li Ga Cu Cu, ×1, 24.69, +0.9
Ga Na Ga Li Li Na Ga Ga Li Ga Na Cu Na Cu Li Na Ga Cu Cu Cu Cu Li Li Na Na Na Li Ga Cu Cu, ×1, 24.58, +1.0
Ga Na Ga Li Li Li Ga Ga Cu Ga Na Na Na Cu Li Na Na Cu Cu Cu Cu Na Na Li Li Ga Li Ga Cu Cu, ×1, 24.71, +1.0
Ga Na Ga Li Li Cu Ga Ga Cu Ga Na Na Na Na Li Na Na Cu Cu Cu Cu Na Li Li Li Ga Li Ga Cu Cu, ×1, 24.81, +2.4, left the framework
Ga Na Ga Na Li Na Ga Ga Cu Ga Na Li Na Cu Li Na Na Cu Cu Cu Cu Li Li Li Na Ga Li Ga Cu Cu, ×1, 24.70, +1.7
Ga Na Ga Li Li Na Ga Ga Li Ga Na Na Na Cu Li Na Na Cu Cu Cu Cu Na Li Li Cu Ga Li Ga Cu Cu, ×1, 24.82, +2.0
Ga Na Ga Li Li Na Ga Ga Cu Ga Na Na Na Cu Li Ga Na Cu Cu Cu Cu Li Li Na Li Na Li Ga Cu Cu, ×1, 24.86, +0.8
Ga Na Ga Li Li Na Ga Ga Cu Ga Na Na Na Cu Li Na Li Cu Cu Cu Cu Na Li Li Na Ga Li Ga Cu Cu, ×1, 24.84, +2.5
Ga Na Ga Li Li Na Ga Ga Cu Ga Na Na Na Cu Li Na Cu Cu Cu Na Cu Li Li Na Li Ga Li Ga Cu Cu, ×1, 25.10, +2.1, left the framework
Ga Na Ga Li Cu Na Ga Ga Cu Ga Li Na Na Cu Li Na Na Cu Cu Li Cu Li Li Na Na Ga Li Ga Cu Cu, ×1, 24.80, +1.6
Ga Na Ga Li Cu Na Ga Ga Cu Ga Na Na Na Cu Li Na Na Cu Cu Li Cu Na Li Li Li Ga Li Ga Cu Cu, ×1, 24.85, +0.8
Ga Na Ga Li Cu Na Ga Ga Cu Ga Na Na Na Cu Li Na Na Cu Cu Cu Cu Li Li Na Li Ga Li Ga Cu Li, ×1, 24.89, +1.5
Ga Na Ga Li Li Na Ga Ga Cu Ga Na Na Li Cu Li Na Na Cu Cu Cu Cu Na Li Na Li Ga Li Ga Cu Cu, ×1, 24.87, +1.7
Ga Na Ga Li Li Na Ga Na Cu Ga Na Na Na Cu Li Ga Na Cu Cu Cu Cu Na Li Li Li Ga Li Ga Cu Cu, ×1, 24.88, +0.8
Ga Na Ga Na Li Li Ga Ga Cu Ga Na Ga Na Cu Li Na Na Cu Cu Cu Cu Na Li Li Na Li Li Ga Cu Cu, ×1, 24.84, +1.8
Ga Na Ga Na Li Na Ga Na Cu Ga Na Ga Na Cu Li Ga Na Cu Cu Cu Cu Li Li Li Li Na Li Ga Cu Cu, ×1, 25.01, +1.7
Ga Na Ga Li Li Na Ga Ga Cu Ga Na Na Na Na Li Na Cu Cu Cu Cu Cu Na Li Li Li Ga Li Ga Cu Cu, ×1, 24.81, +0.1, left the framework
Ga Ga Ga Li Li Na Ga Na Cu Ga Na Na Na Cu Li Na Na Cu Cu Cu Cu Na Li Li Li Ga Li Ga Cu Cu, ×1, 24.91, +1.6
Ga Na Ga Li Li Na Ga Ga Cu Ga Na Na Na Cu Li Na Ga Cu Cu Cu Cu Li Li Na Li Na Li Ga Cu Cu, ×1, 24.80, +1.0
Ga Na Ga Li Li Na Ga Ga Cu Ga Cu Na Na Na Li Na Na Cu Cu Cu Cu Li Na Li Li Ga Li Ga Cu Cu, ×1, 24.76, +1.0, left the framework
Ga Na Ga Li Li Na Ga Ga Cu Ga Li Na Na Na Li Na Ga Cu Cu Cu Cu Na Na Li Li Cu Li Ga Cu Cu, ×1, 24.98, +1.2, left the framework
Ga Na Ga Na Cu Na Ga Ga Cu Ga Na Na Na Li Li Na Ga Cu Cu Cu Cu Li Li Li Li Na Li Ga Cu Cu, ×1, 24.81, +2.1
Ga Na Ga Li Li Na Ga Ga Cu Ga Li Na Na Cu Li Na Na Cu Cu Cu Cu Li Li Na Na Ga Li Ga Cu Cu, ×1, 24.81, +1.5
Ga Na Ga Li Li Na Ga Ga Cu Ga Na Na Na Cu Li Na Na Cu Cu Cu Cu Li Cu Na Li Ga Li Ga Cu Li, ×1, 24.95, +2.2
Ga Na Ga Li Li Na Ga Ga Cu Ga Na Li Na Cu Li Na Na Cu Cu Cu Cu Na Li Li Na Ga Li Ga Cu Cu, ×1, 24.74, +1.5
Ga Na Ga Li Li Na Ga Ga Cu Ga Na Li Na Cu Li Na Na Cu Cu Cu Cu Na Na Li Li Ga Li Ga Cu Cu, ×1, 24.76, +1.9
Ga Na Ga Li Li Na Ga Ga Cu Ga Na Na Na Cu Li Na Na Cu Cu Li Cu Na Cu Li Li Ga Li Ga Cu Cu, ×1, 24.91, +2.0
Ga Li Ga Li Li Na Ga Ga Cu Ga Na Na Na Cu Li Na Na Cu Cu Cu Cu Li Li Na Na Ga Li Ga Cu Cu, ×1, 24.81, +2.2
Ga Na Ga Na Li Na Ga Ga Cu Ga Li Li Na Cu Li Na Na Cu Cu Cu Cu Na Li Li Na Ga Li Ga Cu Cu, ×1, 24.78, +2.4
Ga Na Ga Na Li Na Ga Ga Cu Ga Na Na Na Cu Li Na Ga Cu Cu Cu Cu Li Li Li Na Li Li Ga Cu Cu, ×1, 24.78, +1.2
Ga Na Ga Li Li Na Ga Ga Cu Ga Na Na Na Cu Li Na Na Cu Cu Cu Cu Li Li Na Cu Ga Li Ga Cu Li, ×1, 24.91, +1.2
Ga Na Ga Na Li Na Ga Ga Cu Ga Na Li Na Cu Li Na Na Cu Cu Li Cu Li Cu Na Li Ga Li Ga Cu Cu, ×1, 24.90, +2.4
Ga Na Ga Na Li Li Ga Ga Cu Ga Na Na Na Cu Li Na Na Cu Cu Cu Cu Li Na Li Li Ga Li Ga Cu Cu, ×1, 24.76, +1.8
Ga Na Ga Li Li Na Ga Ga Cu Ga Na Ga Na Cu Li Na Na Cu Cu Cu Cu Na Li Li Li Na Li Ga Cu Cu, ×1, 24.86, +2.0
Ga Li Ga Na Li Na Ga Ga Cu Ga Na Na Na Cu Li Na Na Cu Cu Cu Cu Na Li Li Li Ga Li Ga Cu Cu, ×1, 24.92, +2.4
Ga Na Ga Li Li Na Ga Na Cu Ga Na Na Na Cu Li Na Ga Cu Cu Cu Cu Na Li Li Li Ga Li Ga Cu Cu, ×1, 24.86, +0.1
Ga Na Ga Na Li Na Ga Ga Cu Ga Li Na Na Cu Li Na Na Cu Cu Cu Cu Na Li Li Li Ga Li Ga Cu Cu, ×1, 24.92, +1.0
Ga Na Ga Na Li Na Ga Ga Cu Ga Na Li Na Cu Li Na Na Cu Cu Cu Cu Li Li Na Li Ga Li Ga Cu Cu, ×1, 24.84, +1.8
Ga Na Ga Li Li Na Ga Ga Cu Ga Na Na Na Cu Cu Na Na Cu Cu Cu Cu Li Li Na Li Ga Li Ga Li Cu, ×1, 24.91, +2.1
Ga Na Ga Li Li Li Ga Ga Cu Ga Na Na Na Cu Li Na Na Cu Cu Cu Cu Na Li Na Li Ga Li Ga Cu Cu, ×1, 24.81, +0.3
Ga Na Ga Na Li Na Ga Li Cu Ga Na Na Na Cu Li Ga Na Cu Cu Cu Cu Li Li Na Li Ga Li Ga Cu Cu, ×1, 24.98, +1.9
Ga Na Ga Li Li Na Ga Ga Cu Ga Na Na Na Cu Li Na Na Cu Cu Cu Cu Na Li Li Li Ga Li Ga Cu Cu, ×1, 24.85, 0.0
Ga Na Ga Li Cu Na Ga Ga Cu Ga Na Na Na Cu Li Na Na Cu Cu Cu Cu Na Li Li Li Ga Li Ga Cu Li, ×1, 24.86, +1.5
Ga Na Ga Na Cu Na Ga Ga Cu Ga Na Li Na Cu Li Na Na Cu Cu Li Cu Na Li Li Li Ga Li Ga Cu Cu, ×1, 24.80, +2.3
Ga Na Ga Li Li Na Ga Na Cu Ga Na Na Na Cu Li Ga Na Cu Cu Cu Cu Li Li Na Li Ga Li Ga Cu Cu, ×1, 24.89, +0.9
Ga Na Ga Li Li Na Ga Ga Cu Ga Na Na Na Cu Li Na Na Cu Cu Li Cu Na Li Li Li Ga Cu Ga Cu Cu, ×1, 24.87, +1.7
Ga Na Ga Li Li Na Ga Ga Cu Ga Na Cu Na Na Li Na Na Cu Cu Cu Cu Na Li Li Li Ga Li Ga Cu Cu, ×1, 24.54, +0.6, left the framework
Ga Na Ga Na Cu Li Ga Ga Li Ga Na Na Na Cu Li Na Na Cu Cu Cu Cu Na Li Li Li Ga Li Ga Cu Cu, ×1, 24.76, +1.2
Ga Na Ga Na Cu Na Ga Ga Cu Ga Na Na Na Cu Li Na Ga Cu Cu Cu Cu Na Li Li Li Li Li Ga Li Cu, ×1, 24.76, +2.0
Ga Na Ga Li Li Na Ga Cu Cu Ga Na Na Na Cu Li Na Ga Cu Cu Li Cu Na Na Li Li Ga Li Ga Cu Cu, ×1, 25.00, +1.5
Ga Na Ga Na Li Na Ga Ga Cu Ga Na Na Na Cu Li Na Ga Cu Cu Cu Cu Li Li Li Li Na Li Ga Cu Cu, ×1, 24.81, +0.1
Ga Na Ga Li Li Na Ga Ga Cu Ga Na Na Na Cu Cu Na Na Cu Cu Li Cu Na Li Li Li Ga Li Ga Cu Cu, ×1, 24.89, +2.3
Ga Na Ga Li Li Na Ga Ga Cu Ga Na Na Na Cu Li Na Na Ga Cu Cu Cu Na Li Li Li Ga Li Cu Cu Cu, ×1, 24.86, +2.5
Ga Na Ga Li Li Na Ga Ga Cu Ga Na Na Na Cu Li Na Na Cu Cu Cu Cu Li Li Li Na Ga Li Ga Cu Cu, ×1, 24.76, +0.7
Ga Na Ga Li Li Na Ga Ga Cu Ga Na Na Na Cu Li Na Na Cu Cu Cu Cu Li Na Li Li Ga Li Ga Cu Cu, ×1, 24.78, +1.1
Ga Na Ga Na Li Na Ga Ga Cu Ga Na Li Na Cu Li Ga Na Cu Cu Cu Cu Li Li Na Li Na Li Ga Cu Cu, ×1, 24.89, +1.9
Ga Na Ga Li Li Li Ga Ga Cu Ga Na Na Na Cu Li Na Na Cu Cu Cu Cu Li Na Na Li Ga Li Ga Cu Cu, ×1, 24.74, +1.4
Ga Na Ga Na Li Na Ga Ga Cu Ga Li Na Na Cu Li Na Na Cu Cu Cu Cu Li Li Li Na Ga Li Ga Cu Cu, ×1, 24.85, +1.7
Ga Na Ga Na Li Li Ga Ga Cu Ga Na Li Na Cu Li Na Na Cu Cu Cu Cu Na Li Li Na Ga Li Ga Cu Cu, ×1, 24.64, +2.2
Ga Na Ga Na Li Na Ga Na Cu Ga Na Li Na Cu Li Ga Ga Cu Cu Cu Cu Li Li Na Li Na Li Ga Cu Cu, ×1, 24.83, +1.6
Ga Na Ga Li Li Na Ga Ga Cu Ga Na Na Na Na Li Na Na Cu Cu Cu Cu Li Li Cu Li Ga Li Ga Cu Cu, ×1, 24.76, +0.9, left the framework
Ga Na Ga Li Li Na Ga Ga Cu Ga Na Na Na Cu Li Ga Na Cu Cu Cu Cu Na Li Li Li Na Li Ga Cu Cu, ×1, 24.81, +0.9
Ga Na Ga Na Li Li Ga Ga Cu Ga Na Li Na Cu Li Na Na Cu Cu Cu Cu Na Na Li Li Ga Li Ga Cu Cu, ×1, 24.66, +2.4
Ga Na Ga Li Li Na Ga Cu Cu Ga Na Na Na Cu Li Ga Na Cu Cu Li Cu Na Li Na Li Ga Li Ga Cu Cu, ×1, 25.23, +1.8, left the framework
Ga Na Ga Na Li Na Ga Ga Cu Ga Li Na Na Cu Li Na Na Cu Cu Li Cu Cu Li Na Li Ga Li Ga Cu Cu, ×1, 24.98, +2.2
Ga Na Ga Na Li Li Ga Ga Cu Ga Na Na Na Cu Li Na Na Cu Cu Cu Cu Na Li Li Li Ga Li Ga Cu Cu, ×1, 24.78, +0.4
Ga Na Ga Li Li Na Ga Ga Cu Ga Li Na Na Cu Na Na Na Cu Cu Cu Cu Na Li Li Li Ga Li Ga Cu Cu, ×1, 24.90, +2.4
Ga Na Ga Li Li Na Ga Ga Cu Ga Na Na Na Cu Li Na Na Cu Cu Li Cu Cu Li Na Li Ga Li Ga Cu Cu, ×1, 24.89, +1.8
Ga Na Ga Li Li Na Ga Ga Cu Ga Na Li Na Cu Li Na Na Cu Cu Cu Cu Li Na Li Na Ga Li Ga Cu Cu, ×1, 24.66, +2.0
Ga Li Ga Li Li Na Ga Ga Cu Ga Na Na Na Cu Li Na Na Cu Cu Cu Cu Na Li Na Li Ga Li Ga Cu Cu, ×1, 24.91, +1.2
Ga Na Ga Li Li Na Ga Ga Cu Ga Li Na Na Cu Li Na Na Cu Cu Cu Cu Na Li Na Li Ga Li Ga Cu Cu, ×1, 24.91, +0.8
Ga Na Ga Li Li Na Ga Na Cu Ga Na Na Na Cu Li Na Ga Cu Cu Cu Cu Li Li Na Li Ga Li Ga Cu Cu, ×1, 24.87, +1.0
Ga Ga Ga Li Li Na Ga Ga Cu Ga Na Na Na Cu Li Na Na Cu Cu Cu Cu Na Li Li Li Na Li Ga Cu Cu, ×1, 24.82, +2.3
Ga Li Ga Na Li Na Ga Ga Cu Ga Na Na Na Cu Li Na Na Cu Cu Cu Cu Li Li Na Li Ga Li Ga Cu Cu, ×1, 24.97, +1.9
Ga Na Ga Na Li Na Ga Ga Cu Ga Li Na Na Cu Li Na Na Cu Cu Cu Cu Li Li Na Li Ga Li Ga Cu Cu, ×1, 24.96, +1.1
Ga Na Ga Na Li Na Ga Ga Cu Ga Na Li Na Cu Li Na Na Cu Cu Cu Cu Na Li Li Li Ga Li Ga Cu Cu, ×1, 24.80, +1.8
Ga Na Ga Li Li Na Ga Ga Cu Ga Na Na Na Cu Na Na Na Cu Cu Cu Cu Li Li Li Li Ga Li Ga Cu Cu, ×1, 24.86, +1.8
Ga Na Ga Li Li Na Ga Na Cu Ga Na Ga Na Cu Li Na Ga Cu Cu Cu Cu Li Li Na Li Na Li Ga Cu Cu, ×1, 24.89, +2.0
Ga Na Ga Li Li Na Ga Ga Cu Ga Na Na Na Cu Li Na Na Cu Cu Cu Cu Li Li Na Li Ga Li Ga Cu Cu, ×1, 24.87, +0.2
Ga Na Ga Li Li Na Ga Ga Cu Ga Na Na Na Cu Li Na Na Cu Cu Cu Cu Cu Li Na Li Ga Li Ga Li Cu, ×1, 24.90, +2.0
Ga Na Ga Li Li Na Ga Ga Cu Ga Na Li Na Cu Li Na Na Cu Cu Cu Cu Li Li Na Na Ga Li Ga Cu Cu, ×1, 24.71, +1.5
Ga Na Ga Li Li Na Ga Ga Cu Ga Na Na Na Cu Li Na Na Cu Cu Li Cu Cu Na Li Li Ga Li Ga Cu Cu, ×1, 24.83, +2.3
Ga Na Ga Li Li Na Ga Ga Cu Ga Na Na Na Cu Li Na Na Cu Cu Cu Cu Na Cu Li Li Ga Li Ga Cu Li, ×1, 24.93, +2.4
Ga Na Ga Li Li Na Ga Ga Cu Ga Na Na Na Cu Li Na Na Cu Cu Li Cu Cu Li Li Na Ga Li Ga Cu Cu, ×1, 24.77, +1.7
Ga Na Ga Li Li Na Ga Ga Cu Ga Li Na Na Cu Li Na Na Cu Cu Cu Cu Na Na Li Li Ga Li Ga Cu Cu, ×1, 24.84, +1.2
Ga Na Ga Li Li Na Ga Ga Cu Ga Na Na Na Cu Li Na Na Cu Cu Li Cu Li Li Na Cu Ga Li Ga Cu Cu, ×1, 24.89, +0.6
Ga Na Ga Li Li Na Ga Ga Cu Ga Na Na Na Cu Li Na Ga Cu Cu Cu Cu Na Li Li Li Na Li Ga Cu Cu, ×1, 24.74, +0.3
Ga Na Ga Li Li Na Ga Ga Cu Ga Na Na Na Li Li Na Na Cu Cu Cu Cu Na Li Li Cu Ga Li Ga Cu Cu, ×1, 24.89, +1.5
Ga Na Ga Li Li Na Ga Na Cu Ga Na Ga Na Cu Li Na Na Cu Cu Cu Cu Na Li Li Li Ga Li Ga Cu Cu, ×1, 24.97, +1.3
Ga Na Ga Li Li Na Ga Cu Li Ga Na Na Na Cu Li Na Ga Cu Cu Cu Cu Na Na Li Li Ga Li Ga Cu Cu, ×1, 25.10, +2.5, left the framework
Ga Na Ga Li Li Na Ga Ga Cu Ga Na Na Na Cu Li Na Na Cu Cu Cu Cu Na Li Li Li Ga Cu Ga Li Cu, ×1, 24.86, +2.0
Ga Na Ga Li Cu Na Ga Ga Cu Ga Na Na Na Cu Li Na Na Cu Cu Cu Cu Li Li Na Li Ga Li Ga Li Cu, ×1, 24.86, +1.1
Ga Na Ga Li Li Na Ga Ga Li Ga Cu Na Na Cu Li Na Na Cu Cu Cu Cu Li Na Li Na Ga Li Ga Cu Cu, ×1, 24.88, +2.4
Ga Na Ga Na Li Na Ga Ga Cu Ga Na Na Li Cu Li Na Na Cu Cu Cu Cu Na Li Li Li Ga Li Ga Cu Cu, ×1, 24.87, +1.8
Ga Na Ga Na Li Li Ga Ga Li Ga Cu Na Na Cu Li Na Na Cu Cu Cu Cu Na Li Li Na Ga Li Ga Cu Cu, ×1, 24.92, +1.8

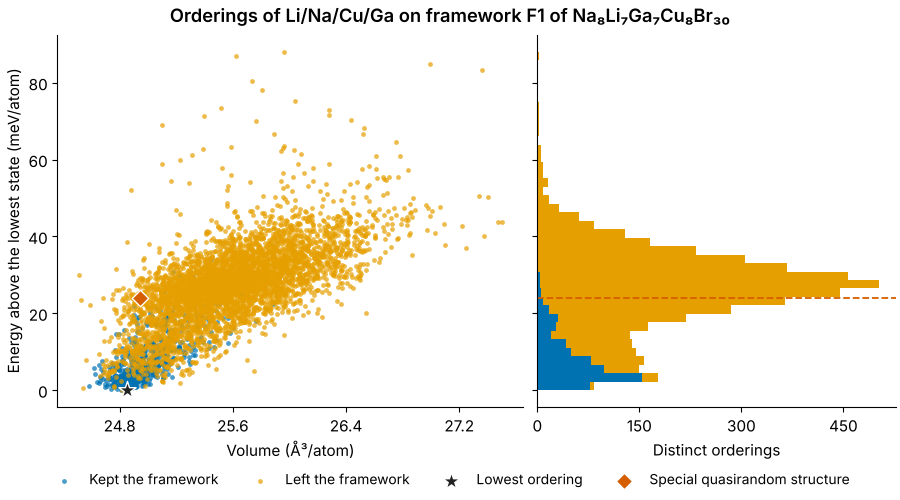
A sample of 4,887 orderings of Li/Na/Cu/Ga in the 60-atom cell of framework F1, weighted towards low energies, lies from 0.0 to +88.1 meV/atom once relaxed. The special quasirandom structure lies at +24.0. In 4,269 the atoms left the framework.
